# Raman spectrum: K2Ca2Ge3F18, polymorph F3-1

The nominal charges in K2Ca2Ge3F18 are K +1, Ca +2, Ge +4 and F -1.

## The Raman tensors

A vibration scatters light if it changes the polarisability. The modes are from r²SCAN+rVV10. Third-order perturbation theory in r²SCAN, in our DFT code, gives how a shift of each atom changes the cell's polarisability. It also gives an estimate of its own error.

It returned these slopes of the polarisability in Å², for a shift of each atom along each axis, and 0.00119 Å² as its estimate of any one's error. They were then made to sum to zero over the atoms, and averaged over the symmetry.

| Atom | Shift | xx | yy | zz | yz | xz | xy |
| --- | --- | --- | --- | --- | --- | --- | --- |
| F1 | x | 1.2814 | 0.8357 | 0.6119 | 0.2544 | 0.6365 | 0.3604 |
| F1 | y | 0.2663 | 0.3941 | 0.1740 | 0.5772 | 0.1673 | 0.4830 |
| F1 | z | 1.0229 | 1.0848 | 1.7412 | 0.3201 | 0.5505 | 0.3131 |
| F2 | x | 1.1425 | 0.4703 | 0.7872 | -0.0105 | 0.0350 | -0.5810 |
| F2 | y | -1.3637 | -1.9360 | -1.3087 | -0.0335 | -0.0764 | 0.3776 |
| F2 | z | -0.1355 | -0.2536 | 0.2270 | -0.5531 | 0.4534 | 0.0720 |
| F3 | x | -1.0365 | -1.0164 | -0.5320 | 0.0627 | -0.2830 | -0.2115 |
| F3 | y | -0.1319 | -0.6045 | -0.0621 | -0.2790 | 0.0855 | -0.5140 |
| F3 | z | -0.8391 | -1.0624 | -1.8731 | -0.1700 | -0.2196 | -0.0088 |
| F4 | x | 1.0365 | 1.0164 | 0.5320 | -0.0627 | 0.2830 | 0.2115 |
| F4 | y | 0.1319 | 0.6045 | 0.0621 | 0.2790 | -0.0855 | 0.5140 |
| F4 | z | 0.8391 | 1.0624 | 1.8731 | 0.1700 | 0.2196 | 0.0088 |
| F5 | x | -1.0365 | -1.0164 | -0.5320 | -0.0627 | -0.2830 | 0.2115 |
| F5 | y | 0.1319 | 0.6045 | 0.0621 | -0.2790 | -0.0855 | -0.5140 |
| F5 | z | -0.8391 | -1.0624 | -1.8731 | 0.1700 | -0.2196 | 0.0088 |
| F6 | x | 1.0365 | 1.0164 | 0.5320 | 0.0627 | 0.2830 | -0.2115 |
| F6 | y | -0.1319 | -0.6045 | -0.0621 | 0.2790 | 0.0855 | 0.5140 |
| F6 | z | 0.8391 | 1.0624 | 1.8731 | -0.1700 | 0.2196 | -0.0088 |
| F7 | x | -0.7431 | -0.6231 | -0.2754 | -0.2335 | -0.4957 | 0.0548 |
| F7 | y | 0.3713 | 0.8199 | 0.4794 | -0.5708 | -0.0762 | -0.4152 |
| F7 | z | -1.0788 | -1.1931 | -2.0359 | 0.0417 | -0.3411 | -0.1875 |
| F8 | x | 1.2814 | 0.8357 | 0.6119 | -0.2544 | 0.6365 | -0.3604 |
| F8 | y | -0.2663 | -0.3941 | -0.1740 | 0.5772 | -0.1673 | 0.4830 |
| F8 | z | 1.0229 | 1.0848 | 1.7412 | -0.3201 | 0.5505 | -0.3131 |
| F9 | x | 0.8579 | 0.6570 | 0.6031 | -0.2412 | -0.2252 | -0.4605 |
| F9 | y | -0.8166 | -1.5246 | -0.7127 | -0.0836 | -0.2052 | 0.4003 |
| F9 | z | -0.8437 | -0.8414 | -1.5356 | -0.3766 | 0.2907 | 0.0335 |
| F10 | x | 0.8579 | 0.6570 | 0.6031 | 0.2412 | -0.2252 | 0.4605 |
| F10 | y | 0.8166 | 1.5246 | 0.7127 | -0.0836 | 0.2052 | 0.4003 |
| F10 | z | -0.8437 | -0.8414 | -1.5356 | 0.3766 | 0.2907 | -0.0335 |
| F11 | x | 0.7431 | 0.6231 | 0.2754 | -0.2335 | 0.4957 | 0.0548 |
| F11 | y | 0.3713 | 0.8199 | 0.4794 | 0.5708 | -0.0762 | 0.4152 |
| F11 | z | 1.0788 | 1.1931 | 2.0359 | 0.0417 | 0.3411 | -0.1875 |
| F12 | x | -1.7725 | -0.6407 | -1.1119 | -0.1924 | 0.5897 | 0.3430 |
| F12 | y | 0.5651 | 0.7607 | 0.6608 | 0.2377 | -0.1905 | -0.3940 |
| F12 | z | 0.7189 | 0.2627 | 1.0758 | 0.3861 | -0.6836 | -0.1626 |
| F13 | x | 1.3236 | 0.6871 | 1.0287 | -0.1916 | -0.3676 | 0.4745 |
| F13 | y | 0.8243 | 1.3502 | 0.9898 | -0.1849 | -0.2237 | 0.4247 |
| F13 | z | -0.3297 | -0.1529 | -0.6102 | 0.6333 | 0.6269 | -0.1216 |
| F14 | x | -1.1619 | -0.6182 | -0.4994 | -0.0620 | 0.4748 | 0.6103 |
| F14 | y | 1.0643 | 1.7324 | 0.9617 | 0.4362 | -0.0794 | -0.3180 |
| F14 | z | 0.9968 | 0.9922 | 1.4406 | 0.4609 | -0.2831 | -0.1045 |
| F15 | x | 1.7725 | 0.6407 | 1.1119 | 0.1924 | -0.5897 | -0.3430 |
| F15 | y | -0.5651 | -0.7607 | -0.6608 | -0.2377 | 0.1905 | 0.3940 |
| F15 | z | -0.7189 | -0.2627 | -1.0758 | -0.3861 | 0.6836 | 0.1626 |
| F16 | x | -1.1425 | -0.4703 | -0.7872 | -0.0105 | -0.0350 | -0.5810 |
| F16 | y | -1.3637 | -1.9360 | -1.3087 | 0.0335 | -0.0764 | -0.3776 |
| F16 | z | 0.1355 | 0.2536 | -0.2270 | -0.5531 | -0.4534 | 0.0720 |
| F17 | x | 1.7725 | 0.6407 | 1.1119 | -0.1924 | -0.5897 | 0.3430 |
| F17 | y | 0.5651 | 0.7607 | 0.6608 | -0.2377 | -0.1905 | 0.3940 |
| F17 | z | -0.7189 | -0.2627 | -1.0758 | 0.3861 | 0.6836 | -0.1626 |
| F18 | x | -0.7431 | -0.6231 | -0.2754 | 0.2335 | -0.4957 | -0.0548 |
| F18 | y | -0.3713 | -0.8199 | -0.4794 | -0.5708 | 0.0762 | -0.4152 |
| F18 | z | -1.0788 | -1.1931 | -2.0359 | -0.0417 | -0.3411 | 0.1875 |
| F19 | x | 1.3236 | 0.6871 | 1.0287 | 0.1916 | -0.3676 | -0.4745 |
| F19 | y | -0.8243 | -1.3502 | -0.9898 | -0.1849 | 0.2237 | 0.4247 |
| F19 | z | -0.3297 | -0.1529 | -0.6102 | -0.6333 | 0.6269 | 0.1216 |
| F20 | x | -1.1619 | -0.6182 | -0.4994 | 0.0620 | 0.4748 | -0.6103 |
| F20 | y | -1.0643 | -1.7324 | -0.9617 | 0.4362 | 0.0794 | -0.3180 |
| F20 | z | 0.9968 | 0.9922 | 1.4406 | -0.4609 | -0.2831 | 0.1045 |
| F21 | x | -1.1425 | -0.4703 | -0.7872 | 0.0105 | -0.0350 | 0.5810 |
| F21 | y | 1.3637 | 1.9360 | 1.3087 | 0.0335 | 0.0764 | -0.3776 |
| F21 | z | 0.1355 | 0.2536 | -0.2270 | 0.5531 | -0.4534 | -0.0720 |
| F22 | x | -1.2814 | -0.8357 | -0.6119 | -0.2544 | -0.6365 | -0.3604 |
| F22 | y | -0.2663 | -0.3941 | -0.1740 | -0.5772 | -0.1673 | -0.4830 |
| F22 | z | -1.0229 | -1.0848 | -1.7412 | -0.3201 | -0.5505 | -0.3131 |
| F23 | x | -1.2814 | -0.8357 | -0.6119 | 0.2544 | -0.6365 | 0.3604 |
| F23 | y | 0.2663 | 0.3941 | 0.1740 | -0.5772 | 0.1673 | -0.4830 |
| F23 | z | -1.0229 | -1.0848 | -1.7412 | 0.3201 | -0.5505 | 0.3131 |
| F24 | x | 0.7431 | 0.6231 | 0.2754 | 0.2335 | 0.4957 | -0.0548 |
| F24 | y | -0.3713 | -0.8199 | -0.4794 | 0.5708 | 0.0762 | 0.4152 |
| F24 | z | 1.0788 | 1.1931 | 2.0359 | -0.0417 | 0.3411 | 0.1875 |
| F25 | x | 1.6359 | 0.8924 | 0.3395 | 0.0738 | -0.1921 | -0.8487 |
| F25 | y | -1.1894 | -1.4726 | -0.4685 | -0.1832 | 0.0637 | 0.7220 |
| F25 | z | -0.4437 | -0.4224 | -0.5225 | -0.3331 | 0.2557 | 0.1385 |
| F26 | x | -0.8579 | -0.6570 | -0.6031 | -0.2412 | 0.2252 | -0.4605 |
| F26 | y | -0.8166 | -1.5246 | -0.7127 | 0.0836 | -0.2052 | -0.4003 |
| F26 | z | 0.8437 | 0.8414 | 1.5356 | -0.3766 | -0.2907 | 0.0335 |
| F27 | x | 1.1619 | 0.6182 | 0.4994 | -0.0620 | -0.4748 | 0.6103 |
| F27 | y | 1.0643 | 1.7324 | 0.9617 | -0.4362 | -0.0794 | 0.3180 |
| F27 | z | -0.9968 | -0.9922 | -1.4406 | 0.4609 | 0.2831 | -0.1045 |
| F28 | x | -1.3236 | -0.6871 | -1.0287 | -0.1916 | 0.3676 | 0.4745 |
| F28 | y | 0.8243 | 1.3502 | 0.9898 | 0.1849 | -0.2237 | -0.4247 |
| F28 | z | 0.3297 | 0.1529 | 0.6102 | 0.6333 | -0.6269 | -0.1216 |
| F29 | x | -1.3236 | -0.6871 | -1.0287 | 0.1916 | 0.3676 | -0.4745 |
| F29 | y | -0.8243 | -1.3502 | -0.9898 | 0.1849 | 0.2237 | -0.4247 |
| F29 | z | 0.3297 | 0.1529 | 0.6102 | -0.6333 | -0.6269 | 0.1216 |
| F30 | x | -0.8579 | -0.6570 | -0.6031 | 0.2412 | 0.2252 | 0.4605 |
| F30 | y | 0.8166 | 1.5246 | 0.7127 | 0.0836 | 0.2052 | -0.4003 |
| F30 | z | 0.8437 | 0.8414 | 1.5356 | 0.3766 | -0.2907 | -0.0335 |
| F31 | x | 1.1619 | 0.6182 | 0.4994 | 0.0620 | -0.4748 | -0.6103 |
| F31 | y | -1.0643 | -1.7324 | -0.9617 | -0.4362 | 0.0794 | 0.3180 |
| F31 | z | -0.9968 | -0.9922 | -1.4406 | -0.4609 | 0.2831 | 0.1045 |
| F32 | x | 1.6359 | 0.8924 | 0.3395 | -0.0738 | -0.1921 | 0.8487 |
| F32 | y | 1.1894 | 1.4726 | 0.4685 | -0.1832 | -0.0637 | 0.7220 |
| F32 | z | -0.4437 | -0.4224 | -0.5225 | 0.3331 | 0.2557 | -0.1385 |
| F33 | x | -1.7725 | -0.6407 | -1.1119 | 0.1924 | 0.5897 | -0.3430 |
| F33 | y | -0.5651 | -0.7607 | -0.6608 | 0.2377 | 0.1905 | -0.3940 |
| F33 | z | 0.7189 | 0.2627 | 1.0758 | -0.3861 | -0.6836 | 0.1626 |
| F34 | x | 1.1425 | 0.4703 | 0.7872 | 0.0105 | 0.0350 | 0.5810 |
| F34 | y | 1.3637 | 1.9360 | 1.3087 | -0.0335 | 0.0764 | 0.3776 |
| F34 | z | -0.1355 | -0.2536 | 0.2270 | 0.5531 | 0.4534 | -0.0720 |
| F35 | x | -1.6359 | -0.8924 | -0.3395 | 0.0738 | 0.1921 | -0.8487 |
| F35 | y | -1.1894 | -1.4726 | -0.4685 | 0.1832 | 0.0637 | -0.7220 |
| F35 | z | 0.4437 | 0.4224 | 0.5225 | -0.3331 | -0.2557 | 0.1385 |
| F36 | x | -1.6359 | -0.8924 | -0.3395 | -0.0738 | 0.1921 | 0.8487 |
| F36 | y | 1.1894 | 1.4726 | 0.4685 | 0.1832 | -0.0637 | -0.7220 |
| F36 | z | 0.4437 | 0.4224 | 0.5225 | 0.3331 | -0.2557 | -0.1385 |
| K1 | x | -0.0223 | -0.0237 | 0.0539 | 0.0667 | 0.1447 | 0.0342 |
| K1 | y | 0.0047 | -0.1979 | 0.1787 | 0.0673 | 0.0701 | 0.0534 |
| K1 | z | 0.1109 | 0.0261 | -0.2762 | 0.0418 | 0.0502 | 0.0112 |
| K2 | x | -0.0223 | -0.0237 | 0.0539 | -0.0667 | 0.1447 | -0.0342 |
| K2 | y | -0.0047 | 0.1979 | -0.1787 | 0.0673 | -0.0701 | 0.0534 |
| K2 | z | 0.1109 | 0.0261 | -0.2762 | -0.0418 | 0.0502 | -0.0112 |
| K3 | x | 0.0223 | 0.0237 | -0.0539 | 0.0667 | -0.1447 | 0.0342 |
| K3 | y | 0.0047 | -0.1979 | 0.1787 | -0.0673 | 0.0701 | -0.0534 |
| K3 | z | -0.1109 | -0.0261 | 0.2762 | 0.0418 | -0.0502 | 0.0112 |
| K4 | x | 0.0223 | 0.0237 | -0.0539 | -0.0667 | -0.1447 | -0.0342 |
| K4 | y | -0.0047 | 0.1979 | -0.1787 | -0.0673 | -0.0701 | -0.0534 |
| K4 | z | -0.1109 | -0.0261 | 0.2762 | -0.0418 | -0.0502 | -0.0112 |
| Ca1 | x | -0.1431 | 0.1670 | -0.0327 | -0.0231 | 0.0092 | -0.0647 |
| Ca1 | y | 0.0294 | -0.2155 | 0.4342 | 0.0578 | -0.0382 | -0.0218 |
| Ca1 | z | -0.0363 | 0.0829 | -0.2792 | 0.2796 | 0.0140 | 0.0385 |
| Ca2 | x | -0.1431 | 0.1670 | -0.0327 | 0.0231 | 0.0092 | 0.0647 |
| Ca2 | y | -0.0294 | 0.2155 | -0.4342 | 0.0578 | 0.0382 | -0.0218 |
| Ca2 | z | -0.0363 | 0.0829 | -0.2792 | -0.2796 | 0.0140 | -0.0385 |
| Ca3 | x | 0.1431 | -0.1670 | 0.0327 | -0.0231 | -0.0092 | -0.0647 |
| Ca3 | y | 0.0294 | -0.2155 | 0.4342 | -0.0578 | -0.0382 | 0.0218 |
| Ca3 | z | 0.0363 | -0.0829 | 0.2792 | 0.2796 | -0.0140 | 0.0385 |
| Ca4 | x | 0.1431 | -0.1670 | 0.0327 | 0.0231 | -0.0092 | 0.0647 |
| Ca4 | y | -0.0294 | 0.2155 | -0.4342 | -0.0578 | 0.0382 | 0.0218 |
| Ca4 | z | 0.0363 | -0.0829 | 0.2792 | -0.2796 | -0.0140 | -0.0385 |
| Ge1 | x | 0.0000 | 0.0000 | 0.0000 | 0.0000 | 0.0000 | 0.0000 |
| Ge1 | y | 0.0000 | 0.0000 | 0.0000 | 0.0000 | 0.0000 | 0.0000 |
| Ge1 | z | 0.0000 | 0.0000 | 0.0000 | 0.0000 | 0.0000 | 0.0000 |
| Ge2 | x | 0.0000 | 0.0000 | 0.0000 | 0.0000 | 0.0000 | 0.0000 |
| Ge2 | y | 0.0000 | 0.0000 | 0.0000 | 0.0000 | 0.0000 | 0.0000 |
| Ge2 | z | 0.0000 | 0.0000 | 0.0000 | 0.0000 | 0.0000 | 0.0000 |
| Ge3 | x | 0.3966 | -0.0558 | -0.2644 | -0.0601 | 0.2434 | -0.1183 |
| Ge3 | y | -0.1080 | -0.2891 | 0.3671 | -0.0525 | -0.2288 | 0.0864 |
| Ge3 | z | -0.0604 | -0.2927 | 0.2061 | 0.3122 | 0.4479 | 0.2203 |
| Ge4 | x | 0.3966 | -0.0558 | -0.2644 | 0.0601 | 0.2434 | 0.1183 |
| Ge4 | y | 0.1080 | 0.2891 | -0.3671 | -0.0525 | 0.2288 | 0.0864 |
| Ge4 | z | -0.0604 | -0.2927 | 0.2061 | -0.3122 | 0.4479 | -0.2203 |
| Ge5 | x | -0.3966 | 0.0558 | 0.2644 | -0.0601 | -0.2434 | -0.1183 |
| Ge5 | y | -0.1080 | -0.2891 | 0.3671 | 0.0525 | -0.2288 | -0.0864 |
| Ge5 | z | 0.0604 | 0.2927 | -0.2061 | 0.3122 | -0.4479 | 0.2203 |
| Ge6 | x | -0.3966 | 0.0558 | 0.2644 | 0.0601 | -0.2434 | 0.1183 |
| Ge6 | y | 0.1080 | 0.2891 | -0.3671 | 0.0525 | 0.2288 | -0.0864 |
| Ge6 | z | 0.0604 | 0.2927 | -0.2061 | -0.3122 | -0.4479 | -0.2203 |

Summing over the atoms with a mode's eigenvector, over the roots of the masses, gives its Raman tensor, in Å²/√amu. A degenerate mode has one for each partner.

| cm⁻¹ | Symmetry | xx | yy | zz | yz | xz | xy |
| --- | --- | --- | --- | --- | --- | --- | --- |
| 44.0 | Bg | 0.000 | 0.000 | 0.000 | -0.004 | 0.000 | 0.016 |
| 47.1 | Bg | 0.000 | 0.000 | 0.000 | 0.004 | 0.000 | -0.037 |
| 47.3 | Ag | -0.001 | -0.058 | -0.023 | 0.000 | -0.012 | 0.000 |
| 56.7 | Ag | 0.034 | 0.017 | -0.075 | 0.000 | 0.009 | 0.000 |
| 64.4 | Bg | 0.000 | 0.000 | 0.000 | 0.021 | 0.000 | -0.024 |
| 70.1 | Ag | 0.063 | 0.052 | 0.005 | 0.000 | 0.012 | 0.000 |
| 76.2 | Ag | 0.042 | 0.078 | -0.035 | 0.000 | -0.023 | 0.000 |
| 82.8 | Bg | 0.000 | 0.000 | 0.000 | -0.018 | 0.000 | -0.008 |
| 84.6 | Ag | -0.017 | -0.047 | 0.008 | 0.000 | 0.035 | 0.000 |
| 94.5 | Bg | 0.000 | 0.000 | 0.000 | 0.004 | 0.000 | -0.003 |
| 99.5 | Ag | 0.010 | -0.030 | 0.063 | 0.000 | -0.002 | 0.000 |
| 102.3 | Bg | 0.000 | 0.000 | 0.000 | 0.005 | 0.000 | -0.017 |
| 110.3 | Ag | 0.013 | 0.021 | -0.034 | 0.000 | -0.011 | 0.000 |
| 111.4 | Bg | 0.000 | 0.000 | 0.000 | -0.016 | 0.000 | -0.034 |
| 117.5 | Ag | 0.012 | 0.006 | -0.112 | 0.000 | -0.062 | 0.000 |
| 121.6 | Bg | 0.000 | 0.000 | 0.000 | -0.011 | 0.000 | -0.043 |
| 131.9 | Bg | 0.000 | 0.000 | 0.000 | -0.025 | 0.000 | -0.031 |
| 132.5 | Ag | 0.011 | -0.034 | 0.167 | 0.000 | 0.026 | 0.000 |
| 138.5 | Bg | 0.000 | 0.000 | 0.000 | -0.069 | 0.000 | 0.029 |
| 141.7 | Ag | -0.021 | 0.001 | -0.025 | 0.000 | 0.042 | 0.000 |
| 148.6 | Bg | 0.000 | 0.000 | 0.000 | 0.029 | 0.000 | -0.052 |
| 149.1 | Ag | -0.004 | 0.095 | 0.004 | 0.000 | -0.016 | 0.000 |
| 159.2 | Bg | 0.000 | 0.000 | 0.000 | 0.003 | 0.000 | -0.003 |
| 159.4 | Ag | -0.055 | -0.027 | -0.012 | 0.000 | 0.019 | 0.000 |
| 203.5 | Ag | -0.023 | 0.020 | 0.003 | 0.000 | -0.017 | 0.000 |
| 211.9 | Bg | 0.000 | 0.000 | 0.000 | -0.012 | 0.000 | -0.043 |
| 213.8 | Ag | 0.059 | -0.023 | -0.058 | 0.000 | -0.025 | 0.000 |
| 214.9 | Bg | 0.000 | 0.000 | 0.000 | -0.029 | 0.000 | 0.014 |
| 219.9 | Ag | 0.021 | -0.016 | 0.025 | 0.000 | 0.043 | 0.000 |
| 226.6 | Ag | -0.033 | 0.034 | 0.071 | 0.000 | -0.037 | 0.000 |
| 234.0 | Bg | 0.000 | 0.000 | 0.000 | -0.070 | 0.000 | -0.042 |
| 243.4 | Bg | 0.000 | 0.000 | 0.000 | -0.070 | 0.000 | 0.049 |
| 256.6 | Ag | 0.002 | 0.041 | 0.165 | 0.000 | 0.005 | 0.000 |
| 259.6 | Bg | 0.000 | 0.000 | 0.000 | -0.075 | 0.000 | 0.012 |
| 267.4 | Bg | 0.000 | 0.000 | 0.000 | -0.057 | 0.000 | 0.117 |
| 280.8 | Ag | -0.032 | -0.061 | 0.121 | 0.000 | 0.092 | 0.000 |
| 305.7 | Ag | 0.194 | -0.101 | -0.091 | 0.000 | 0.020 | 0.000 |
| 308.4 | Ag | 0.077 | 0.254 | 0.038 | 0.000 | 0.157 | 0.000 |
| 308.7 | Bg | 0.000 | 0.000 | 0.000 | 0.076 | 0.000 | 0.181 |
| 313.8 | Ag | 0.047 | 0.264 | -0.193 | 0.000 | 0.258 | 0.000 |
| 319.2 | Bg | 0.000 | 0.000 | 0.000 | 0.149 | 0.000 | 0.156 |
| 321.3 | Bg | 0.000 | 0.000 | 0.000 | 0.090 | 0.000 | -0.079 |
| 324.1 | Bg | 0.000 | 0.000 | 0.000 | -0.365 | 0.000 | -0.140 |
| 327.1 | Ag | 0.230 | -0.275 | -0.016 | 0.000 | -0.181 | 0.000 |
| 333.3 | Bg | 0.000 | 0.000 | 0.000 | 0.107 | 0.000 | 0.055 |
| 335.7 | Ag | 0.302 | -0.231 | -0.089 | 0.000 | -0.006 | 0.000 |
| 348.6 | Ag | -0.189 | 0.012 | 0.382 | 0.000 | -0.251 | 0.000 |
| 352.5 | Bg | 0.000 | 0.000 | 0.000 | 0.076 | 0.000 | 0.269 |
| 365.9 | Ag | 0.028 | 0.206 | -0.350 | 0.000 | -0.165 | 0.000 |
| 367.8 | Bg | 0.000 | 0.000 | 0.000 | -0.232 | 0.000 | -0.071 |
| 372.8 | Ag | -0.072 | -0.221 | -0.089 | 0.000 | 0.114 | 0.000 |
| 383.2 | Bg | 0.000 | 0.000 | 0.000 | 0.210 | 0.000 | 0.338 |
| 387.2 | Ag | 0.090 | -0.113 | 0.375 | 0.000 | -0.166 | 0.000 |
| 412.4 | Bg | 0.000 | 0.000 | 0.000 | 0.005 | 0.000 | 0.114 |
| 460.9 | Bg | 0.000 | 0.000 | 0.000 | -0.147 | 0.000 | -0.150 |
| 464.3 | Ag | -0.039 | 0.027 | 0.348 | 0.000 | 0.413 | 0.000 |
| 485.6 | Ag | 0.002 | 0.010 | -0.263 | 0.000 | 0.020 | 0.000 |
| 487.8 | Bg | 0.000 | 0.000 | 0.000 | 0.371 | 0.000 | -0.652 |
| 493.3 | Ag | 0.017 | 0.434 | 0.160 | 0.000 | 0.338 | 0.000 |
| 495.1 | Bg | 0.000 | 0.000 | 0.000 | -0.087 | 0.000 | 0.177 |
| 505.9 | Ag | -0.128 | 0.152 | 0.229 | 0.000 | 0.221 | 0.000 |
| 506.7 | Bg | 0.000 | 0.000 | 0.000 | -0.057 | 0.000 | -0.198 |
| 575.3 | Ag | 0.495 | 0.693 | 0.759 | 0.000 | -0.245 | 0.000 |
| 575.8 | Bg | 0.000 | 0.000 | 0.000 | 0.012 | 0.000 | 0.014 |
| 599.3 | Ag | -0.150 | -0.200 | 0.243 | 0.000 | 0.109 | 0.000 |
| 631.0 | Ag | -0.003 | 0.007 | 0.120 | 0.000 | -0.256 | 0.000 |
| 634.5 | Bg | 0.000 | 0.000 | 0.000 | 0.099 | 0.000 | 0.073 |
| 635.5 | Ag | -1.545 | -1.308 | -1.553 | 0.000 | 0.023 | 0.000 |
| 639.5 | Bg | 0.000 | 0.000 | 0.000 | 0.143 | 0.000 | -0.113 |
| 644.3 | Ag | 1.599 | 1.587 | 1.305 | 0.000 | -0.066 | 0.000 |
| 651.5 | Bg | 0.000 | 0.000 | 0.000 | 0.068 | 0.000 | 0.224 |
| 660.4 | Bg | 0.000 | 0.000 | 0.000 | -0.288 | 0.000 | -0.061 |

## The lines of a powder

A powder sees only a tensor's mean a and its anisotropy γ, summed in squares over any partners. The activity, here for each primitive cell, is 45a² + 7γ², and the depolarisation ratio is 3γ²/(45a² + 4γ²), which is 0.75 unless the mode keeps the whole symmetry. For the strongest line, at 644 cm⁻¹ (Ag), a² = 2.2407 and γ² = 0.0963 Å⁴/amu, so 45a² + 7γ² = 101.50. A line's area is the activity times (ν₀ − ν)⁴ (n + 1)/ν, where ν₀ is the laser's 18,797 cm⁻¹ and n is the mode's occupation, here 0.048 at 300 K. As the share of the light that is sent straight back, this line's is 15.1 × 10⁻⁹ per cm and steradian.

| cm⁻¹ | Symmetry | a² | γ² | Activity (Å⁴/amu) | Depolarisation | Area (strongest = 100) | Kinetic energy and motion |
| --- | --- | --- | --- | --- | --- | --- | --- |
| 44.0 | Bg | 0 | 0.0008 | 0.0055 | 0.75 | 0.5 | F 77% |
| 47.1 | Bg | 0 | 0.0041 | 0.0286 | 0.75 | 2.1 | F 67%, Ge 16% |
| 47.3 | Ag | 0.0008 | 0.0029 | 0.0539 | 0.19 | 3.9 | F 56%, Ge 31%; shifts GeF₆ groups |
| 56.7 | Ag | 0.0001 | 0.0105 | 0.0763 | 0.70 | 3.9 | F 48%, K 35% |
| 64.4 | Bg | 0 | 0.0030 | 0.0207 | 0.75 | 0.8 | F 56%, Ge 33%; shifts GeF₆ groups |
| 70.1 | Ag | 0.0016 | 0.0033 | 0.0938 | 0.12 | 3.2 | F 71%, Ge 16% |
| 76.2 | Ag | 0.0008 | 0.0117 | 0.119 | 0.42 | 3.5 | F 68%, K 20% |
| 82.8 | Bg | 0 | 0.0012 | 0.0084 | 0.75 | 0.2 | K 57%, F 38% |
| 84.6 | Ag | 0.0004 | 0.0059 | 0.0573 | 0.45 | 1.4 | F 69%, K 21%; turns GeF₆ groups |
| 94.5 | Bg | 0 | 0.0001 | 0.0005 | 0.75 | 0.0 | F 54%, K 36% |
| 99.5 | Ag | 0.0002 | 0.0066 | 0.0554 | 0.55 | 1.0 | K 54%, F 34% |
| 102.3 | Bg | 0 | 0.0009 | 0.0062 | 0.75 | 0.1 | F 46%, K 46% |
| 110.3 | Ag | 0 | 0.0031 | 0.0215 | 0.75 | 0.3 | F 50%, K 38% |
| 111.4 | Bg | 0 | 0.0043 | 0.0302 | 0.75 | 0.4 | F 56%, Ge 21%, K 16% |
| 117.5 | Ag | 0.0010 | 0.0261 | 0.227 | 0.53 | 3.0 | F 80%; turns GeF₆ groups |
| 121.6 | Bg | 0 | 0.0058 | 0.0406 | 0.75 | 0.5 | F 81%; turns GeF₆ groups |
| 131.9 | Bg | 0 | 0.0047 | 0.0330 | 0.75 | 0.4 | F 81%; turns GeF₆ groups |
| 132.5 | Ag | 0.0023 | 0.0354 | 0.350 | 0.43 | 3.8 | F 92%; turns GeF₆ groups |
| 138.5 | Bg | 0 | 0.0169 | 0.119 | 0.75 | 1.2 | F 88%; turns GeF₆ groups |
| 141.7 | Ag | 0.0002 | 0.0058 | 0.0509 | 0.52 | 0.5 | F 69%, K 27%; turns GeF₆ groups |
| 148.6 | Bg | 0 | 0.0107 | 0.0749 | 0.75 | 0.7 | F 54%, K 40% |
| 149.1 | Ag | 0.0010 | 0.0098 | 0.114 | 0.35 | 1.0 | F 56%, K 38% |
| 159.2 | Bg | 0 | 0 | 0.0003 | 0.75 | 0.0 | K 50%, F 44% |
| 159.4 | Ag | 0.0010 | 0.0025 | 0.0622 | 0.14 | 0.5 | F 66%, K 22% |
| 203.5 | Ag | 0 | 0.0023 | 0.0162 | 0.75 | 0.1 | Ca 58%, F 35% |
| 211.9 | Bg | 0 | 0.0059 | 0.0413 | 0.75 | 0.2 | F 86%; bends GeF₆ groups |
| 213.8 | Ag | 0.0001 | 0.0128 | 0.0920 | 0.72 | 0.4 | F 60%, Ca 35%; bends GeF₆ groups |
| 214.9 | Bg | 0 | 0.0031 | 0.0219 | 0.75 | 0.1 | F 62%, Ca 37% |
| 219.9 | Ag | 0.0001 | 0.0072 | 0.0549 | 0.64 | 0.3 | F 53%, Ca 45% |
| 226.6 | Ag | 0.0006 | 0.0123 | 0.112 | 0.49 | 0.5 | F 77%, Ca 19%; bends GeF₆ groups |
| 234.0 | Bg | 0 | 0.0198 | 0.138 | 0.75 | 0.6 | F 55%, Ca 39% |
| 243.4 | Bg | 0 | 0.0218 | 0.152 | 0.75 | 0.6 | F 50%, Ca 43% |
| 256.6 | Ag | 0.0048 | 0.0217 | 0.369 | 0.21 | 1.3 | F 85%; bends GeF₆ groups |
| 259.6 | Bg | 0 | 0.0175 | 0.122 | 0.75 | 0.4 | F 58%, Ca 38% |
| 267.4 | Bg | 0 | 0.0508 | 0.356 | 0.75 | 1.2 | F 73%, Ca 23%; bends GeF₆ groups |
| 280.8 | Ag | 0.0001 | 0.0541 | 0.382 | 0.74 | 1.2 | F 64%, Ca 34%; bends GeF₆ groups |
| 305.7 | Ag | 0 | 0.0856 | 0.599 | 0.75 | 1.7 | F 79%, Ge 20%; bends GeF₆ groups |
| 308.4 | Ag | 0.0151 | 0.114 | 1.48 | 0.30 | 4.0 | F 66%, Ge 22%; bends GeF₆ groups |
| 308.7 | Bg | 0 | 0.116 | 0.809 | 0.75 | 2.2 | F 81%; bends GeF₆ groups |
| 313.8 | Ag | 0.0015 | 0.356 | 2.56 | 0.72 | 6.8 | F 94%; bends GeF₆ groups |
| 319.2 | Bg | 0 | 0.140 | 0.977 | 0.75 | 2.5 | F 92%; bends GeF₆ groups |
| 321.3 | Bg | 0 | 0.0429 | 0.300 | 0.75 | 0.8 | F 77%, Ge 17%; bends GeF₆ groups |
| 324.1 | Bg | 0 | 0.460 | 3.22 | 0.75 | 8.2 | F 91%; bends GeF₆ groups |
| 327.1 | Ag | 0.0004 | 0.289 | 2.04 | 0.74 | 5.1 | F 93%; bends GeF₆ groups |
| 333.3 | Bg | 0 | 0.0431 | 0.302 | 0.75 | 0.7 | F 96%; bends GeF₆ groups |
| 335.7 | Ag | 0 | 0.229 | 1.60 | 0.75 | 3.9 | F 92%; bends GeF₆ groups |
| 348.6 | Ag | 0.0047 | 0.440 | 3.29 | 0.67 | 7.5 | F 78%, Ge 17%; bends GeF₆ groups |
| 352.5 | Bg | 0 | 0.234 | 1.64 | 0.75 | 3.7 | F 80%, Ge 16%; bends GeF₆ groups |
| 365.9 | Ag | 0.0015 | 0.323 | 2.33 | 0.71 | 5.0 | F 82%; bends GeF₆ groups |
| 367.8 | Bg | 0 | 0.176 | 1.23 | 0.75 | 2.6 | F 89%; bends GeF₆ groups |
| 372.8 | Ag | 0.0162 | 0.0588 | 1.14 | 0.18 | 2.4 | F 87%; bends GeF₆ groups |
| 383.2 | Bg | 0 | 0.475 | 3.32 | 0.75 | 6.6 | F 81%, Ge 16%; bends GeF₆ groups |
| 387.2 | Ag | 0.0137 | 0.262 | 2.45 | 0.47 | 4.8 | F 78%; bends GeF₆ groups |
| 412.4 | Bg | 0 | 0.0393 | 0.275 | 0.75 | 0.5 | F 79%, Ca 15%; bends GeF₆ groups |
| 460.9 | Bg | 0 | 0.132 | 0.922 | 0.75 | 1.4 | F 98%; stretches Ge–F out of phase |
| 464.3 | Ag | 0.0125 | 0.639 | 5.04 | 0.61 | 7.7 | F 96%; stretches Ge–F out of phase |
| 485.6 | Ag | 0.0070 | 0.0734 | 0.827 | 0.36 | 1.2 | F 99%; stretches Ge–F out of phase |
| 487.8 | Bg | 0 | 1.69 | 11.8 | 0.75 | 16.8 | F 99%; stretches Ge–F out of phase |
| 493.3 | Ag | 0.0416 | 0.478 | 5.22 | 0.38 | 7.3 | F 99%; stretches Ge–F out of phase |
| 495.1 | Bg | 0 | 0.116 | 0.814 | 0.75 | 1.1 | F 99%; stretches Ge–F out of phase |
| 505.9 | Ag | 0.0071 | 0.253 | 2.09 | 0.57 | 2.8 | F 99%; stretches Ge–F out of phase |
| 506.7 | Bg | 0 | 0.127 | 0.892 | 0.75 | 1.2 | F 99%; stretches Ge–F out of phase |
| 575.3 | Ag | 0.421 | 0.237 | 20.6 | 0.04 | 23.5 | F 81%, Ge 19%; stretches Ge–F out of phase |
| 575.8 | Bg | 0 | 0.0010 | 0.0072 | 0.75 | 0.0 | F 80%, Ge 20%; stretches Ge–F out of phase |
| 599.3 | Ag | 0.0013 | 0.213 | 1.55 | 0.70 | 1.7 | F 76%, Ge 23%; stretches Ge–F out of phase |
| 631.0 | Ag | 0.0017 | 0.210 | 1.55 | 0.69 | 1.6 | F 78%, Ge 22%; stretches Ge–F out of phase |
| 634.5 | Bg | 0 | 0.0452 | 0.317 | 0.75 | 0.3 | F 99%; stretches Ge–F symmetrically |
| 635.5 | Ag | 2.16 | 0.0598 | 97.5 | 0.00 | 97.7 | F 97%; stretches Ge–F symmetrically |
| 639.5 | Bg | 0 | 0.0993 | 0.695 | 0.75 | 0.7 | F 91%; stretches Ge–F |
| 644.3 | Ag | 2.24 | 0.0963 | 102 | 0.00 | 100.0 | F 93%; stretches Ge–F |
| 651.5 | Bg | 0 | 0.165 | 1.15 | 0.75 | 1.1 | F 77%, Ge 22%; stretches Ge–F out of phase |
| 660.4 | Bg | 0 | 0.261 | 1.82 | 0.75 | 1.7 | F 69%, Ge 29%; stretches Ge–F out of phase |

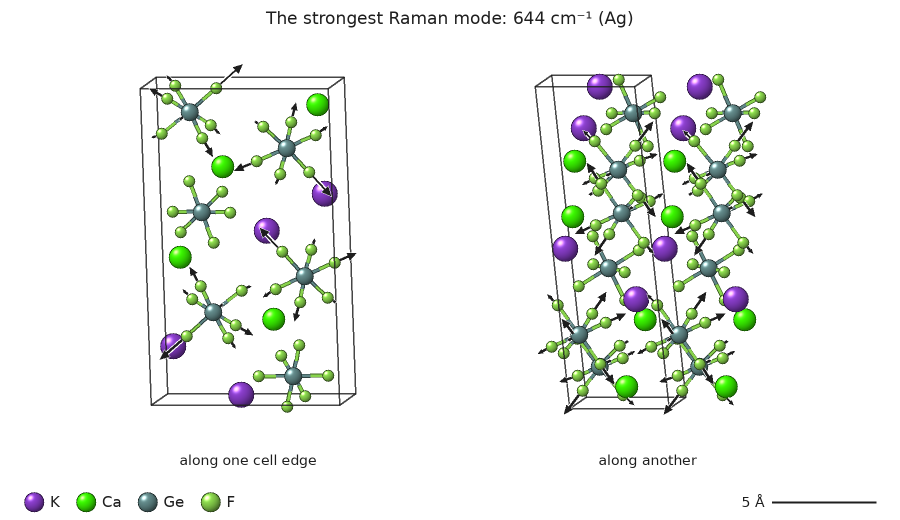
The strongest Raman mode of polymorph F3-1 of K2Ca2Ge3F18, at 644 cm⁻¹ (Ag). Its kinetic energy and motion: F 93%; stretches Ge–F. The arrows give the atoms' displacements, much enlarged and seen along two edges of the cell. Those under 15% of the largest are left out.

With each line a Lorentzian of 6 cm⁻¹, an assumed width, the spectrum's peaks are as follows, in % of the tallest.

| cm⁻¹ | Height |
| --- | --- |
| 47 | 6.0 |
| 57 | 4.4 |
| 70 | 4.1 |
| 76 | 4.2 |
| 84 | 2.1 |
| 100 | 1.3 |
| 118 | 3.3 |
| 132 | 4.3 |
| 149 | 1.9 |
| 159 | 0.7 |
| 214 | 0.8 |
| 220 | 0.6 |
| 227 | 0.7 |
| 234 | 0.8 |
| 244 | 0.8 |
| 257 | 1.7 |
| 267 | 1.5 |
| 281 | 1.5 |
| 309 | 8.8 |
| 314 | 9.4 |
| 324 | 12.0 |
| 335 | 5.8 |
| 349 | 8.9 |
| 366 | 7.5 |
| 384 | 8.2 |
| 412 | 0.8 |
| 464 | 8.0 |
| 488 | 17.9 |
| 506 | 4.6 |
| 575 | 21.7 |
| 599 | 2.9 |
| 636 | 98.6 |
| 644 | 100.0 |

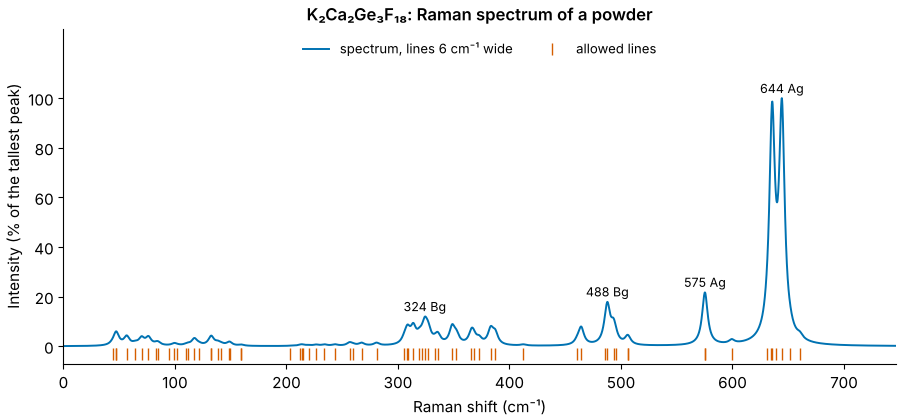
The Stokes Raman spectrum of a powder of polymorph F3-1 of K2Ca2Ge3F18, for a laser at 532 nm and 300 K, with resonance left out, with an assumed width of 6 cm⁻¹. The ticks mark every real line that symmetry allows.

## Error bars

The program's estimate of 0.00119 Å² is 0% of the largest slope, 2.04 Å². An area goes as a slope's square, so the strongest lines' areas are within about 1%, and weak lines' less well.

The error bars are numerical, and rounded up. They leave out the functional's own error, which is usually the larger, and all effects of temperature.

```
Our DFT code, r²SCAN, the Raman tensors by third-order perturbation theory: 50 atoms (P2_1/c at rest), 4×2×1 k-points, 500 eV, 9 s on one NVIDIA H100 GPU
```

## Limits

The polarisability is the static one. Widths are assumed, and overtones and longitudinal lines are left out.
